# The search for the structures of Hg2Ge3Ru3Pb4F44

The nominal charges in Hg2Ge3Ru3Pb4F44 are Hg +2, Ge +4, Ru +4, Pb +4 and F -1. A search relaxed 37069 starts, in cells of up to 56 atoms, and found 4741 distinct states, numbered from the lowest. These energies come from a learned interatomic potential, not from DFT, and are for static structures at zero pressure. They are in meV per atom above the lowest state. A structure is given by its space group, its conventional cell in Å and degrees, and one atom of each site, with its Wyckoff position and fractional coordinates. Wave vectors and meshes refer to the primitive cell that was calculated, which isn't always the one printed. An atom's neighbours are those within 1.2 times the distance of its nearest, with each distance scaled by the two atoms' covalent radii, and any within the sum of those radii.

## The course of the search

Of the states, 44 lie within 5 meV/atom of the lowest, 236 within 10, 1999 within 25, 3137 within 50 and 3908 within 100. After the first search, 3 more lineages each began from starts of their own, and then all were merged. Before the merger the first search ended at +5.1 meV/atom, and the others at +8.9, +4.5 and 0.0. No start reached the lowest state directly: it came from changing or reordering another, so a lower state may well exist. Within 50 meV/atom of it, starts reached 3096 states, 2331 of them only once and 241 twice. By the Chao1 estimate about 11222 more in that range were missed.

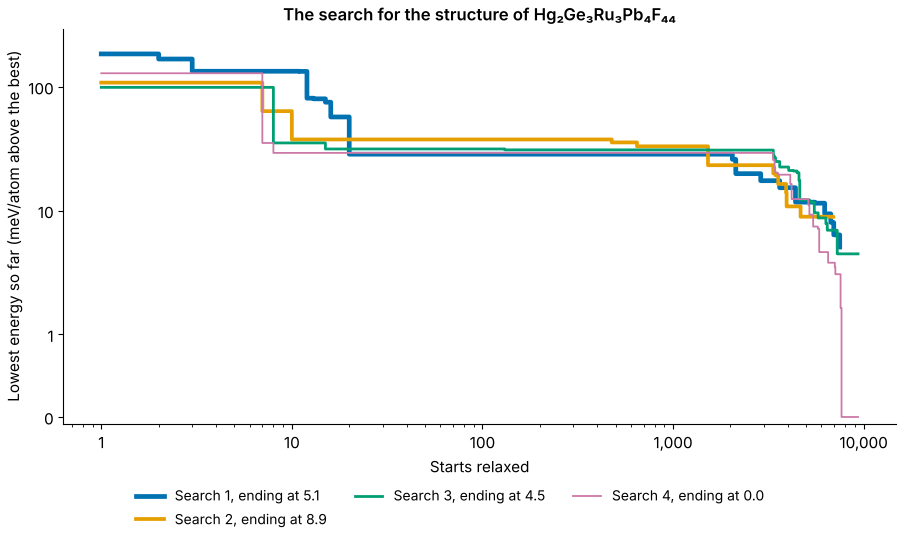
The lowest energy against the number of starts in 4 independent searches, which ended at 5.1, 8.9, 4.5 and 0.0 meV/atom above the lowest state. The first search's last step came from reordering its atoms. They were then merged, and 3,960 more starts, not shown, found nothing lower. The energy axis is linear up to 1 meV/atom and logarithmic above.

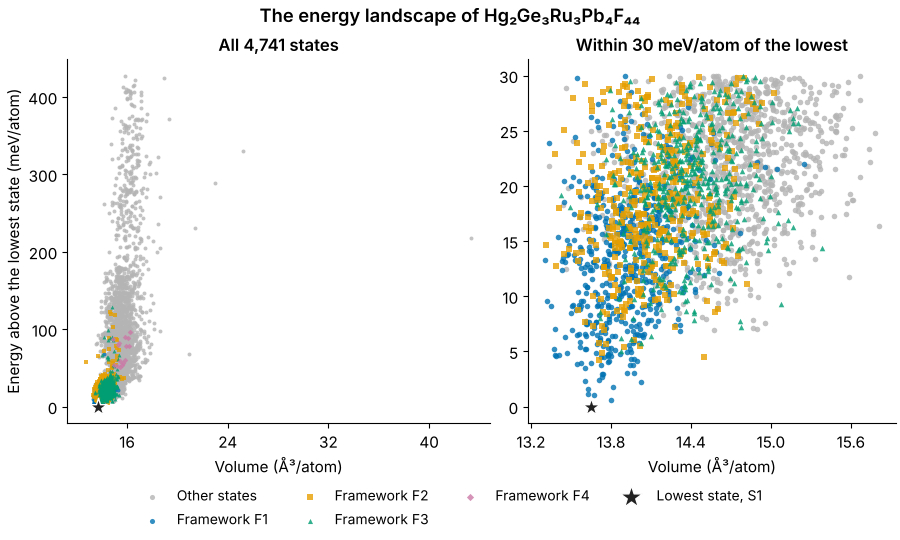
The energy and volume of the 4,741 states that the search relaxed fully, of which 2,506 lie within 30 meV/atom of the lowest. The lowest, S1, has space group P1 and 13.65 Å³/atom. Only the lower starts were followed to the end, so high states are under-counted. A framework's colour marks any state that loosely matches its geometry, in a cell of any size.

## The low-lying structures

S1, with 56 atoms in the cell that was calculated:
P1; a 7.767, b 7.783, c 13.321, α 78.1, β 78.4, γ 80.1
Hg 0.550 0.974 0.248
Hg 0.082 0.442 0.233
Ge 0.063 0.966 0.198
Ge 0.969 0.581 0.744
Ge 0.434 0.626 0.642
Ru 0.561 0.438 0.306
Ru 0.138 0.129 0.510
Ru 0.422 0.381 0.980
Pb 0.758 0.697 0.005
Pb 0.857 0.773 0.478
Pb 0.667 0.079 0.741
Pb 0.064 0.117 0.911
F 0.853 0.945 0.172
F 0.784 0.502 0.301
F 0.455 0.667 0.312
F 0.348 0.055 0.427
F 0.158 0.980 0.062
F 0.285 0.508 0.085
F 0.488 0.203 0.091
F 0.041 0.235 0.389
F 0.867 0.243 0.992
F 0.628 0.503 0.973
F 0.125 0.734 0.215
F 0.967 0.948 0.335
F 0.212 0.332 0.517
F 0.215 0.285 0.972
F 0.009 0.200 0.182
F 0.658 0.202 0.294
F 0.340 0.373 0.303
F 0.926 0.548 0.090
F 0.268 0.992 0.231
F 0.669 0.817 0.384
F 0.001 0.584 0.411
F 0.590 0.836 0.105
F 0.355 0.690 0.529
F 0.291 0.020 0.839
F 0.090 0.364 0.776
F 0.769 0.501 0.768
F 0.454 0.405 0.690
F 0.710 0.956 0.551
F 0.992 0.584 0.606
F 0.635 0.853 0.893
F 0.539 0.377 0.447
F 0.061 0.904 0.509
F 0.195 0.654 0.715
F 0.883 0.808 0.719
F 0.597 0.493 0.161
F 0.663 0.601 0.572
F 0.479 0.774 0.705
F 0.943 0.876 0.970
F 0.916 0.099 0.801
F 0.227 0.020 0.628
F 0.359 0.561 0.878
F 0.956 0.600 0.879
F 0.559 0.239 0.883
F 0.917 0.193 0.589
Hg has 7 or 8 F at 2.22–2.74 Å (uncounted ones from 2.71); Ge has 5 or 6 F at 1.68–1.91 Å; Ru has 6 F at 1.80–1.97 Å; Pb has 5 to 7 F at 1.93–2.63 Å (uncounted ones from 2.35).
Volume 13.65 Å³/atom. Energy 0.0 meV/atom.
By those neighbours, no two Hg share an anion; the Ge polyhedra share corners with one another and form isolated groups; no two Ru share an anion; the Pb polyhedra share corners with one another and form isolated groups. All the bonds between cations and anions together form a three-dimensional network.

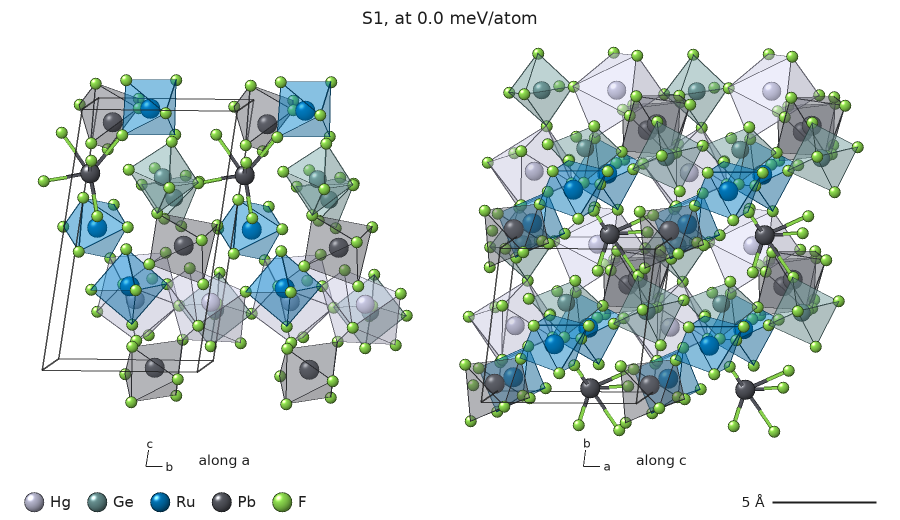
S1, at 0.0 meV/atom, seen along a (left) and along c (right), with its conventional cell outlined. Polyhedra are drawn round Hg, Ge, Ru and Pb where four to nine neighbours enclose it.

S2, with 56 atoms in the cell that was calculated:
P1; a 7.776, b 7.790, c 13.314, α 78.8, β 80.5, γ 80.5
Hg 0.555 0.944 0.234
Hg 0.054 0.456 0.240
Ge 0.056 0.973 0.202
Ge 0.785 0.710 0.993
Ge 0.433 0.636 0.641
Ru 0.541 0.419 0.312
Ru 0.968 0.590 0.746
Ru 0.119 0.135 0.522
Pb 0.847 0.781 0.476
Pb 0.658 0.078 0.744
Pb 0.063 0.119 0.913
Pb 0.440 0.385 0.989
F 0.626 0.801 0.086
F 0.767 0.479 0.305
F 0.327 0.060 0.446
F 0.626 0.180 0.314
F 0.150 0.991 0.068
F 0.265 0.482 0.103
F 0.507 0.174 0.096
F 0.022 0.238 0.401
F 0.861 0.239 0.991
F 0.659 0.538 0.985
F 0.117 0.742 0.216
F 0.962 0.952 0.337
F 0.194 0.337 0.531
F 0.220 0.286 0.956
F 0.000 0.206 0.188
F 0.847 0.953 0.172
F 0.314 0.368 0.315
F 0.900 0.570 0.086
F 0.261 0.997 0.238
F 0.665 0.807 0.376
F 0.989 0.592 0.409
F 0.450 0.657 0.302
F 0.341 0.695 0.532
F 0.281 0.997 0.851
F 0.084 0.351 0.780
F 0.757 0.510 0.772
F 0.454 0.418 0.694
F 0.695 0.967 0.541
F 0.979 0.586 0.602
F 0.679 0.841 0.891
F 0.522 0.386 0.452
F 0.045 0.909 0.516
F 0.202 0.666 0.718
F 0.868 0.827 0.707
F 0.573 0.447 0.170
F 0.654 0.610 0.570
F 0.485 0.787 0.702
F 0.934 0.868 0.979
F 0.913 0.088 0.805
F 0.205 0.026 0.642
F 0.377 0.592 0.886
F 0.955 0.607 0.892
F 0.578 0.238 0.884
F 0.898 0.199 0.597
Hg has 7 or 8 F at 2.21–2.61 Å; Ge has 5 or 6 F at 1.68–1.92 Å; Ru has 6 F at 1.80–1.97 Å; Pb has 5 to 7 F at 1.94–2.62 Å.
Volume 13.80 Å³/atom. Energy +0.6 meV/atom.
By those neighbours, no two Hg share an anion; no two Ge share an anion; no two Ru share an anion; the Pb polyhedra share corners with one another and form isolated groups and chains. All the bonds between cations and anions together form a three-dimensional network.

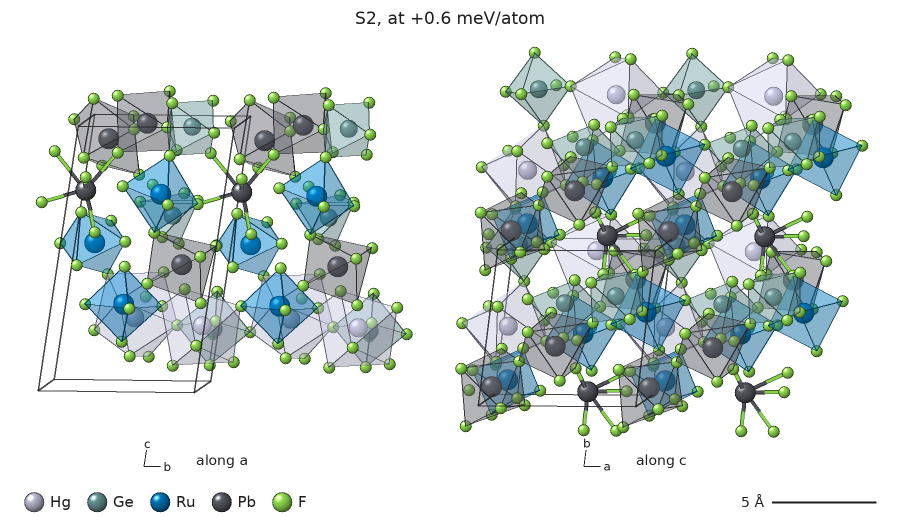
S2, at +0.6 meV/atom, seen along a (left) and along c (right), with its conventional cell outlined. Polyhedra are drawn round Hg, Ge, Ru and Pb where four to nine neighbours enclose it.

S3, with 56 atoms in the cell that was calculated:
P1; a 7.753, b 7.772, c 13.397, α 77.5, β 78.1, γ 80.8
Hg 0.038 0.435 0.744
Hg 0.559 0.915 0.760
Ge 0.038 0.918 0.801
Ge 0.431 0.022 0.254
Ge 0.388 0.554 0.359
Ru 0.559 0.431 0.703
Ru 0.879 0.849 0.486
Ru 0.617 0.573 0.025
Pb 0.316 0.234 0.986
Pb 0.238 0.125 0.519
Pb 0.947 0.320 0.261
Pb 0.895 0.932 0.086
F 0.064 0.128 0.823
F 0.483 0.207 0.708
F 0.326 0.537 0.691
F 0.946 0.639 0.573
F 0.016 0.828 0.939
F 0.487 0.703 0.925
F 0.792 0.515 0.916
F 0.776 0.952 0.603
F 0.768 0.126 0.003
F 0.509 0.365 0.032
F 0.270 0.854 0.789
F 0.063 0.011 0.663
F 0.673 0.777 0.480
F 0.708 0.779 0.031
F 0.804 0.971 0.815
F 0.794 0.329 0.723
F 0.629 0.653 0.708
F 0.468 0.055 0.913
F 0.009 0.713 0.772
F 0.188 0.318 0.607
F 0.426 0.983 0.589
F 0.145 0.385 0.898
F 0.325 0.631 0.470
F 0.981 0.701 0.159
F 0.649 0.907 0.222
F 0.508 0.224 0.231
F 0.608 0.539 0.309
F 0.057 0.270 0.442
F 0.426 0.998 0.391
F 0.166 0.351 0.100
F 0.631 0.451 0.564
F 0.108 0.921 0.488
F 0.359 0.794 0.284
F 0.202 0.103 0.279
F 0.485 0.397 0.851
F 0.414 0.323 0.427
F 0.235 0.510 0.298
F 0.142 0.036 0.026
F 0.915 0.086 0.191
F 0.988 0.756 0.372
F 0.436 0.628 0.127
F 0.410 0.040 0.119
F 0.759 0.443 0.118
F 0.823 0.069 0.402
Hg has 7 or 8 F at 2.24–2.64 Å; Ge has 5 or 6 F at 1.67–1.92 Å; Ru has 6 F at 1.80–1.96 Å; Pb has 5 to 7 F at 1.93–2.66 Å (uncounted ones from 2.33).
Volume 13.67 Å³/atom. Energy +1.1 meV/atom.
By those neighbours, no two Hg share an anion; the Ge polyhedra share corners with one another and form isolated groups; no two Ru share an anion; the Pb polyhedra share corners with one another and form isolated groups. All the bonds between cations and anions together form a three-dimensional network.

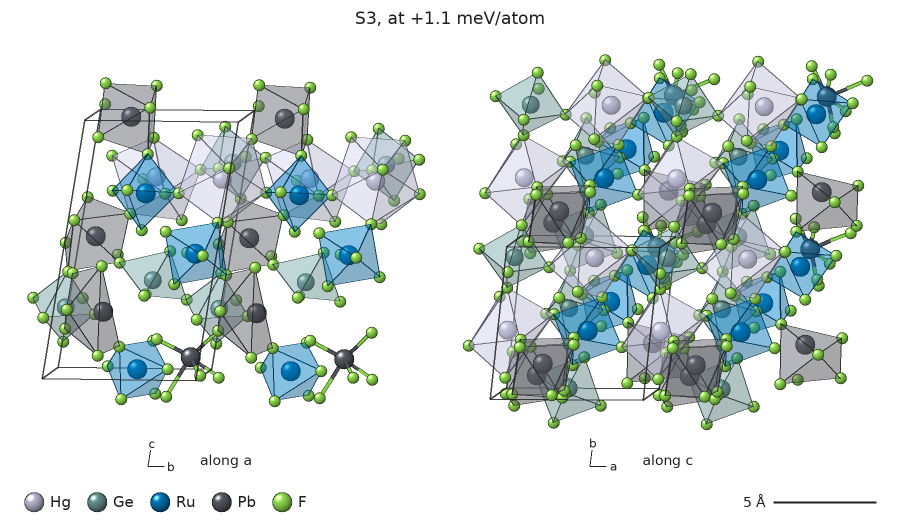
S3, at +1.1 meV/atom, seen along a (left) and along c (right), with its conventional cell outlined. Polyhedra are drawn round Hg, Ge, Ru and Pb where four to nine neighbours enclose it.

S4, with 56 atoms in the cell that was calculated:
P1; a 7.641, b 7.824, c 13.458, α 76.3, β 79.3, γ 81.3
Hg 0.577 0.973 0.229
Hg 0.086 0.445 0.246
Ge 0.093 0.962 0.199
Ge 0.954 0.570 0.745
Ge 0.420 0.618 0.629
Ru 0.557 0.451 0.296
Ru 0.124 0.139 0.535
Ru 0.418 0.378 0.974
Pb 0.779 0.672 0.009
Pb 0.855 0.793 0.477
Pb 0.651 0.052 0.735
Pb 0.058 0.096 0.908
F 0.871 0.055 0.188
F 0.804 0.365 0.282
F 0.707 0.866 0.089
F 0.345 0.063 0.472
F 0.157 0.991 0.060
F 0.298 0.487 0.080
F 0.491 0.244 0.265
F 0.055 0.239 0.405
F 0.861 0.213 0.988
F 0.632 0.470 0.980
F 0.033 0.749 0.201
F 0.040 0.919 0.340
F 0.197 0.344 0.543
F 0.205 0.299 0.959
F 0.150 0.175 0.197
F 0.680 0.930 0.381
F 0.306 0.531 0.306
F 0.944 0.499 0.089
F 0.318 0.874 0.212
F 0.614 0.668 0.313
F 0.946 0.591 0.412
F 0.477 0.176 0.073
F 0.321 0.678 0.523
F 0.299 0.028 0.842
F 0.064 0.348 0.771
F 0.744 0.502 0.766
F 0.450 0.398 0.680
F 0.708 0.947 0.567
F 0.964 0.593 0.607
F 0.632 0.821 0.906
F 0.535 0.357 0.433
F 0.048 0.916 0.527
F 0.186 0.632 0.713
F 0.878 0.798 0.729
F 0.586 0.559 0.148
F 0.640 0.618 0.552
F 0.462 0.767 0.691
F 0.001 0.828 0.956
F 0.883 0.079 0.812
F 0.186 0.030 0.662
F 0.364 0.578 0.878
F 0.951 0.567 0.880
F 0.538 0.257 0.874
F 0.889 0.202 0.600
Hg has 7 F at 2.24–2.49 Å; Ge has 5 or 6 F at 1.68–1.93 Å; Ru has 6 F at 1.80–1.96 Å; Pb has 5 to 7 F at 1.93–2.69 Å (uncounted ones from 2.35).
Volume 13.63 Å³/atom. Energy +1.1 meV/atom.
By those neighbours, no two Hg share an anion; the Ge polyhedra share corners with one another and form isolated groups; no two Ru share an anion; the Pb polyhedra share corners with one another and form isolated groups. All the bonds between cations and anions together form a three-dimensional network.

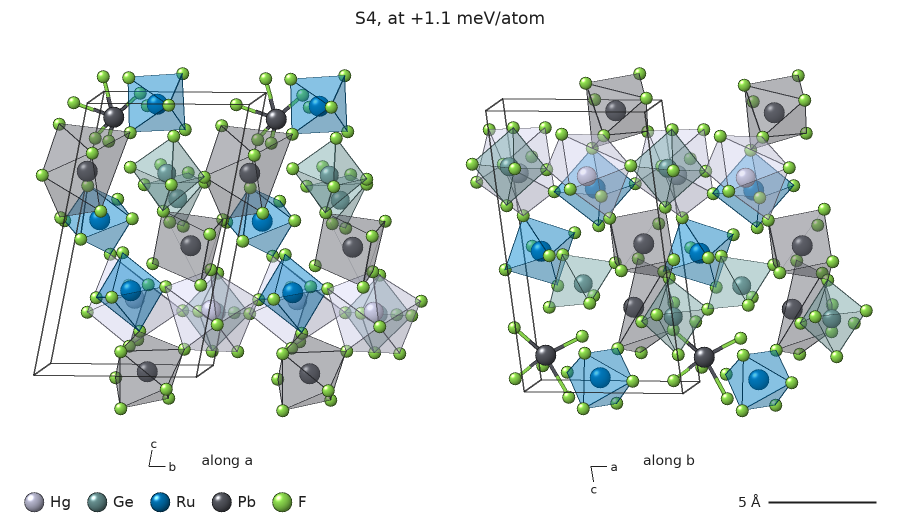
S4, at +1.1 meV/atom, seen along a (left) and along b (right), with its conventional cell outlined. Polyhedra are drawn round Hg, Ge, Ru and Pb where four to nine neighbours enclose it.

S5, with 56 atoms in the cell that was calculated:
P1; a 7.739, b 7.766, c 13.321, α 78.7, β 78.8, γ 80.3
Hg 0.017 0.456 0.754
Hg 0.557 0.921 0.768
Ge 0.034 0.942 0.801
Ge 0.366 0.565 0.354
Ge 0.623 0.588 0.018
Ru 0.556 0.447 0.691
Ru 0.419 0.030 0.254
Ru 0.865 0.867 0.487
Pb 0.307 0.258 0.990
Pb 0.218 0.149 0.523
Pb 0.918 0.351 0.250
Pb 0.886 0.943 0.085
F 0.157 0.426 0.895
F 0.494 0.224 0.695
F 0.939 0.659 0.572
F 0.792 0.349 0.705
F 0.025 0.850 0.936
F 0.506 0.723 0.921
F 0.784 0.521 0.915
F 0.760 0.966 0.607
F 0.754 0.135 0.004
F 0.499 0.392 0.020
F 0.267 0.876 0.783
F 0.047 0.035 0.664
F 0.660 0.791 0.481
F 0.727 0.776 0.029
F 0.799 0.999 0.817
F 0.059 0.153 0.824
F 0.621 0.668 0.694
F 0.444 0.089 0.901
F 0.001 0.738 0.769
F 0.174 0.337 0.617
F 0.409 0.006 0.591
F 0.327 0.554 0.683
F 0.300 0.648 0.465
F 0.997 0.721 0.155
F 0.655 0.904 0.220
F 0.508 0.238 0.231
F 0.587 0.548 0.309
F 0.032 0.297 0.451
F 0.413 0.011 0.399
F 0.154 0.371 0.107
F 0.617 0.466 0.550
F 0.091 0.944 0.489
F 0.332 0.799 0.280
F 0.181 0.135 0.285
F 0.499 0.416 0.835
F 0.392 0.339 0.426
F 0.221 0.512 0.290
F 0.123 0.075 0.026
F 0.900 0.099 0.194
F 0.973 0.774 0.372
F 0.453 0.640 0.116
F 0.413 0.054 0.107
F 0.754 0.448 0.107
F 0.801 0.084 0.407
Hg has 7 or 8 F at 2.21–2.74 Å (uncounted ones from 2.73); Ge has 5 or 6 F at 1.68–1.93 Å; Ru has 6 F at 1.80–1.97 Å; Pb has 4 to 7 F at 1.93–2.47 Å (uncounted ones from 2.53).
Volume 13.63 Å³/atom. Energy +1.6 meV/atom.
By those neighbours, no two Hg share an anion; no two Ge share an anion; no two Ru share an anion; the Pb polyhedra share corners with one another and form isolated groups. All the bonds between cations and anions together form a three-dimensional network.

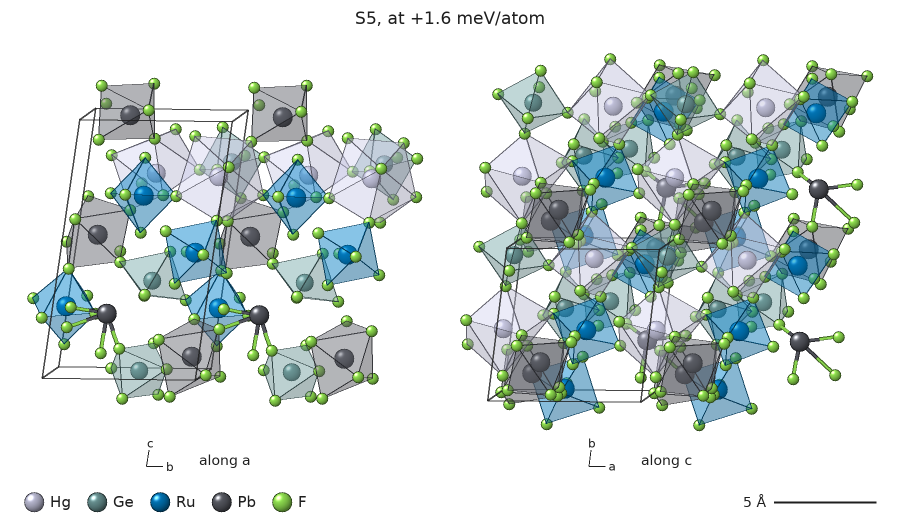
S5, at +1.6 meV/atom, seen along a (left) and along c (right), with its conventional cell outlined. Polyhedra are drawn round Hg, Ge, Ru and Pb where four to nine neighbours enclose it.

S6, with 56 atoms in the cell that was calculated:
P1; a 7.784, b 7.810, c 13.357, α 78.3, β 79.6, γ 79.8
Hg 0.561 0.951 0.234
Hg 0.070 0.451 0.241
Ge 0.063 0.974 0.198
Ge 0.972 0.589 0.739
Ge 0.435 0.629 0.636
Ru 0.554 0.419 0.311
Ru 0.793 0.707 0.986
Ru 0.128 0.129 0.517
Pb 0.855 0.776 0.474
Pb 0.670 0.082 0.734
Pb 0.065 0.125 0.908
Pb 0.440 0.383 0.981
F 0.853 0.960 0.168
F 0.780 0.480 0.303
F 0.461 0.657 0.302
F 0.338 0.052 0.441
F 0.158 0.999 0.063
F 0.273 0.478 0.101
F 0.510 0.175 0.089
F 0.034 0.234 0.395
F 0.862 0.248 0.984
F 0.646 0.534 0.984
F 0.122 0.743 0.209
F 0.970 0.947 0.334
F 0.202 0.330 0.526
F 0.214 0.296 0.949
F 0.008 0.207 0.187
F 0.639 0.178 0.314
F 0.328 0.368 0.315
F 0.917 0.557 0.082
F 0.270 0.992 0.234
F 0.673 0.808 0.375
F 0.002 0.587 0.407
F 0.628 0.797 0.092
F 0.348 0.689 0.526
F 0.288 0.011 0.842
F 0.082 0.369 0.769
F 0.767 0.521 0.770
F 0.461 0.411 0.688
F 0.704 0.959 0.544
F 0.982 0.589 0.603
F 0.667 0.858 0.888
F 0.534 0.383 0.452
F 0.052 0.906 0.512
F 0.198 0.652 0.710
F 0.890 0.816 0.713
F 0.588 0.445 0.171
F 0.660 0.607 0.566
F 0.478 0.782 0.697
F 0.947 0.879 0.978
F 0.919 0.094 0.800
F 0.210 0.020 0.637
F 0.371 0.593 0.881
F 0.972 0.614 0.874
F 0.577 0.234 0.876
F 0.905 0.197 0.591
Hg has 7 or 8 F at 2.22–2.59 Å; Ge has 5 or 6 F at 1.68–1.92 Å; Ru has 6 F at 1.80–2.01 Å; Pb has 5 to 7 F at 1.94–2.53 Å (uncounted ones from 2.38).
Volume 13.82 Å³/atom. Energy +1.8 meV/atom.
By those neighbours, no two Hg share an anion; the Ge polyhedra share corners with one another and form isolated groups; no two Ru share an anion; the Pb polyhedra share corners with one another and form isolated groups and chains. All the bonds between cations and anions together form a three-dimensional network.

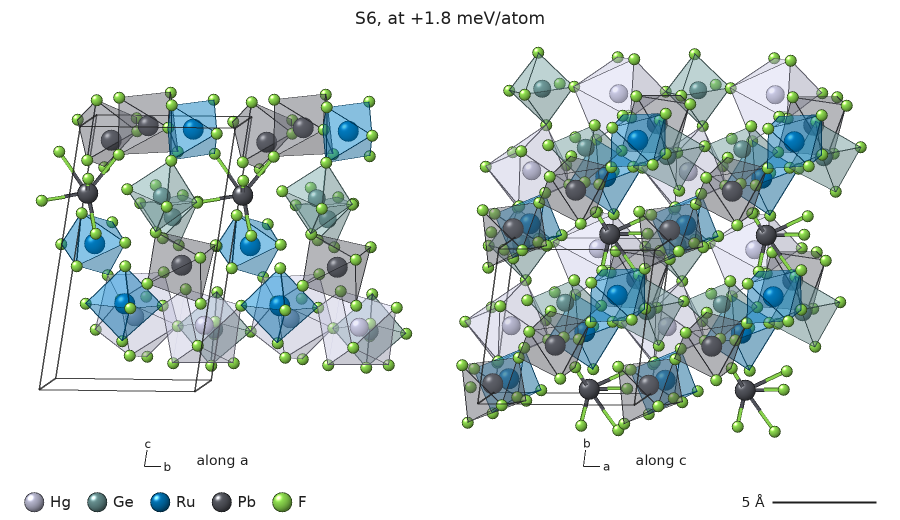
S6, at +1.8 meV/atom, seen along a (left) and along c (right), with its conventional cell outlined. Polyhedra are drawn round Hg, Ge, Ru and Pb where four to nine neighbours enclose it.

S7, with 56 atoms in the cell that was calculated:
P1; a 7.818, b 7.834, c 13.457, α 79.8, β 76.9, γ 81.8
Hg 0.027 0.439 0.764
Hg 0.571 0.917 0.786
Ge 0.062 0.934 0.788
Ge 0.465 0.021 0.257
Ge 0.354 0.599 0.352
Ru 0.554 0.426 0.711
Ru 0.838 0.867 0.502
Ru 0.624 0.582 0.013
Pb 0.300 0.251 0.002
Pb 0.183 0.183 0.505
Pb 0.854 0.313 0.256
Pb 0.904 0.929 0.070
F 0.092 0.140 0.816
F 0.483 0.204 0.719
F 0.329 0.523 0.698
F 0.927 0.674 0.580
F 0.057 0.842 0.921
F 0.484 0.713 0.918
F 0.786 0.507 0.898
F 0.746 0.972 0.623
F 0.801 0.140 0.997
F 0.496 0.373 0.040
F 0.295 0.880 0.760
F 0.063 0.030 0.656
F 0.632 0.776 0.521
F 0.742 0.785 0.998
F 0.828 0.987 0.816
F 0.780 0.330 0.729
F 0.619 0.644 0.715
F 0.478 0.079 0.933
F 0.026 0.730 0.761
F 0.136 0.357 0.610
F 0.395 0.053 0.540
F 0.141 0.395 0.912
F 0.288 0.680 0.464
F 0.987 0.705 0.139
F 0.639 0.909 0.170
F 0.552 0.917 0.360
F 0.575 0.567 0.303
F 0.991 0.316 0.445
F 0.336 0.824 0.277
F 0.130 0.354 0.117
F 0.628 0.438 0.572
F 0.061 0.963 0.483
F 0.363 0.090 0.149
F 0.276 0.125 0.337
F 0.475 0.405 0.856
F 0.367 0.376 0.422
F 0.210 0.545 0.289
F 0.152 0.041 0.025
F 0.915 0.058 0.193
F 0.930 0.771 0.385
F 0.459 0.657 0.119
F 0.576 0.209 0.236
F 0.771 0.455 0.104
F 0.768 0.078 0.424
Hg has 7 F at 2.22–2.47 Å; Ge has 5 or 6 F at 1.68–1.91 Å; Ru has 6 F at 1.79–1.97 Å; Pb has 5 to 7 F at 1.93–2.67 Å (uncounted ones from 2.32).
Volume 14.03 Å³/atom. Energy +2.2 meV/atom.
By those neighbours, no two Hg share an anion; the Ge polyhedra share corners with one another and form isolated groups; no two Ru share an anion; the Pb polyhedra share corners with one another and form isolated groups. All the bonds between cations and anions together form a three-dimensional network.

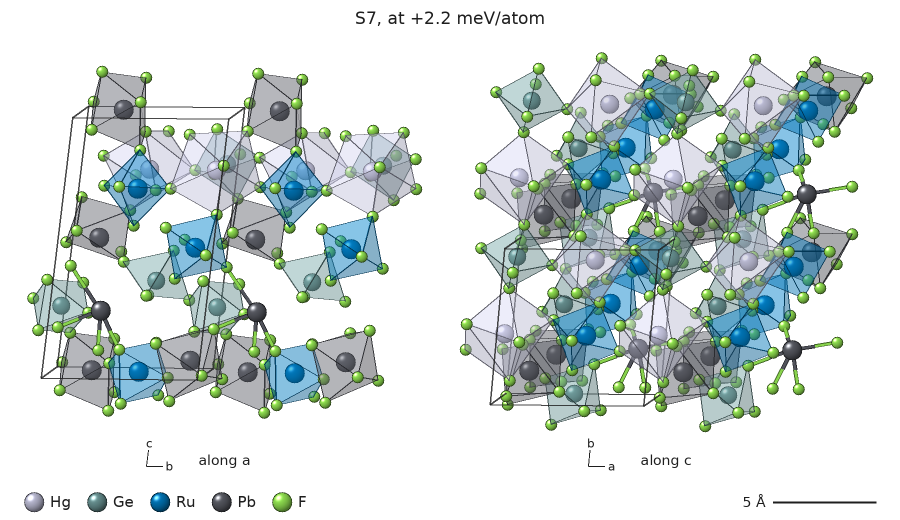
S7, at +2.2 meV/atom, seen along a (left) and along c (right), with its conventional cell outlined. Polyhedra are drawn round Hg, Ge, Ru and Pb where four to nine neighbours enclose it.

S8, with 56 atoms in the cell that was calculated:
P1; a 7.701, b 7.780, c 13.360, α 77.3, β 79.2, γ 81.1
Hg 0.576 0.008 0.227
Hg 0.079 0.436 0.232
Ge 0.088 0.949 0.201
Ge 0.422 0.637 0.648
Ge 0.408 0.379 0.982
Ru 0.556 0.448 0.306
Ru 0.957 0.580 0.750
Ru 0.123 0.146 0.519
Pb 0.742 0.689 0.013
Pb 0.841 0.791 0.478
Pb 0.642 0.082 0.753
Pb 0.060 0.104 0.919
F 0.605 0.879 0.087
F 0.772 0.531 0.301
F 0.329 0.068 0.440
F 0.684 0.241 0.262
F 0.177 0.963 0.066
F 0.271 0.499 0.074
F 0.460 0.218 0.092
F 0.026 0.248 0.395
F 0.862 0.216 0.005
F 0.610 0.486 0.989
F 0.142 0.715 0.222
F 0.988 0.943 0.336
F 0.206 0.350 0.518
F 0.215 0.280 0.969
F 0.043 0.184 0.181
F 0.876 0.927 0.175
F 0.347 0.359 0.299
F 0.900 0.525 0.102
F 0.294 0.964 0.238
F 0.658 0.854 0.376
F 0.975 0.596 0.416
F 0.432 0.647 0.344
F 0.332 0.704 0.539
F 0.285 0.012 0.845
F 0.081 0.343 0.784
F 0.747 0.490 0.772
F 0.440 0.415 0.694
F 0.693 0.973 0.547
F 0.977 0.591 0.605
F 0.627 0.833 0.893
F 0.560 0.336 0.440
F 0.040 0.921 0.520
F 0.191 0.668 0.725
F 0.855 0.818 0.718
F 0.557 0.562 0.166
F 0.645 0.615 0.572
F 0.481 0.784 0.708
F 0.951 0.852 0.977
F 0.894 0.088 0.815
F 0.210 0.040 0.638
F 0.370 0.550 0.879
F 0.937 0.578 0.897
F 0.544 0.240 0.900
F 0.903 0.211 0.596
Hg has 6 or 7 F at 2.22–2.43 Å; Ge has 5 or 6 F at 1.68–1.90 Å; Ru has 6 F at 1.80–1.97 Å; Pb has 4 or 7 F at 1.93–2.49 Å.
Volume 13.60 Å³/atom. Energy +2.3 meV/atom.
By those neighbours, no two Hg share an anion; no two Ge share an anion; no two Ru share an anion; the Pb polyhedra share corners with one another and form isolated groups. All the bonds between cations and anions together form a three-dimensional network.

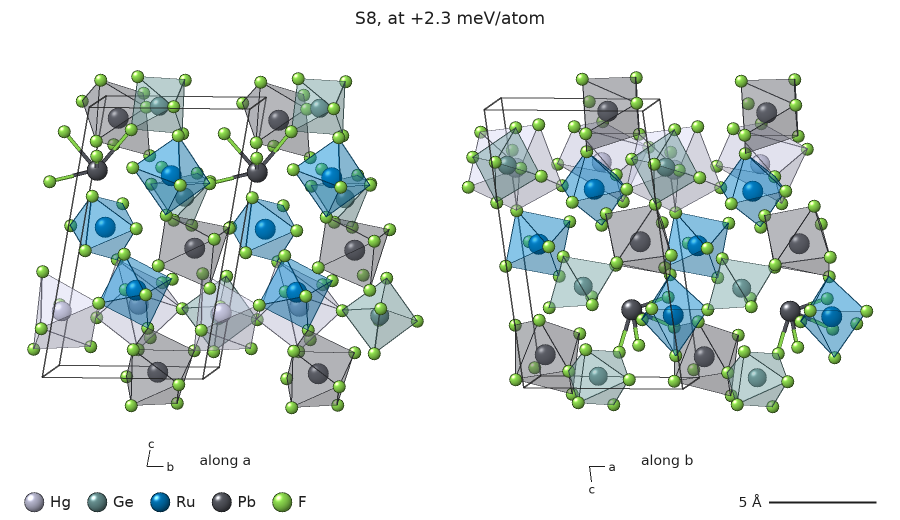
S8, at +2.3 meV/atom, seen along a (left) and along b (right), with its conventional cell outlined. Polyhedra are drawn round Hg, Ge, Ru and Pb where four to nine neighbours enclose it.

S9, with 56 atoms in the cell that was calculated:
P1; a 7.594, b 7.704, c 13.605, α 84.1, β 77.0, γ 83.4
Hg 0.007 0.426 0.772
Hg 0.534 0.941 0.734
Ge 0.010 0.922 0.789
Ge 0.532 0.444 0.710
Ge 0.488 0.552 0.457
Ru 0.437 0.082 0.243
Ru 0.861 0.830 0.455
Ru 0.604 0.609 0.023
Pb 0.328 0.229 0.978
Pb 0.195 0.137 0.521
Pb 0.930 0.363 0.246
Pb 0.905 0.945 0.087
F 0.912 0.137 0.807
F 0.620 0.222 0.699
F 0.319 0.391 0.699
F 0.928 0.620 0.518
F 0.988 0.869 0.923
F 0.478 0.708 0.927
F 0.806 0.549 0.920
F 0.754 0.912 0.582
F 0.807 0.164 0.027
F 0.523 0.387 0.018
F 0.230 0.989 0.786
F 0.050 0.969 0.651
F 0.631 0.755 0.450
F 0.684 0.827 0.031
F 0.792 0.856 0.790
F 0.746 0.500 0.720
F 0.458 0.671 0.715
F 0.504 0.067 0.893
F 0.100 0.702 0.770
F 0.062 0.311 0.621
F 0.397 0.034 0.584
F 0.134 0.298 0.897
F 0.323 0.666 0.539
F 0.996 0.709 0.128
F 0.597 0.250 0.237
F 0.241 0.260 0.260
F 0.692 0.446 0.395
F 0.030 0.253 0.437
F 0.402 0.052 0.390
F 0.162 0.376 0.079
F 0.596 0.476 0.572
F 0.083 0.912 0.462
F 0.659 0.916 0.214
F 0.282 0.917 0.251
F 0.462 0.408 0.846
F 0.376 0.355 0.475
F 0.425 0.633 0.347
F 0.180 0.009 0.027
F 0.960 0.086 0.197
F 0.958 0.744 0.332
F 0.407 0.656 0.123
F 0.455 0.097 0.098
F 0.739 0.511 0.117
F 0.790 0.044 0.395
Hg has 7 F at 2.22–2.49 Å; Ge has 6 F at 1.70–1.99 Å; Ru has 6 F at 1.81–1.98 Å; Pb has 5 or 7 F at 1.94–2.61 Å.
Volume 13.71 Å³/atom. Energy +2.4 meV/atom.
By those neighbours, no two Hg share an anion; the Ge polyhedra share corners with one another and form isolated groups; no two Ru share an anion; the Pb polyhedra share corners with one another and form isolated groups. All the bonds between cations and anions together form a three-dimensional network.

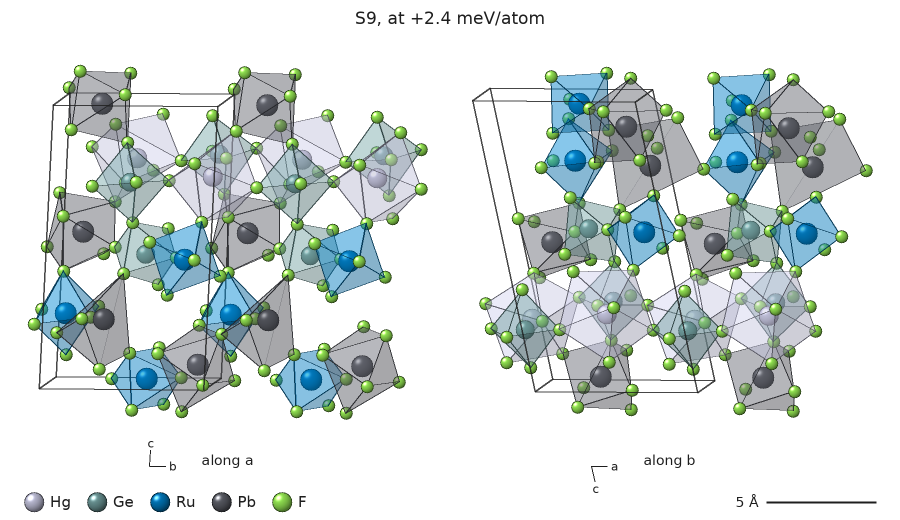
S9, at +2.4 meV/atom, seen along a (left) and along b (right), with its conventional cell outlined. Polyhedra are drawn round Hg, Ge, Ru and Pb.

S10, with 56 atoms in the cell that was calculated:
P1; a 7.658, b 7.896, c 13.200, α 79.5, β 80.9, γ 81.6
Hg 0.024 0.446 0.732
Hg 0.546 0.936 0.745
Ge 0.030 0.922 0.803
Ge 0.537 0.447 0.702
Ge 0.465 0.464 0.327
Ru 0.417 0.059 0.241
Ru 0.866 0.820 0.480
Ru 0.602 0.637 0.042
Pb 0.309 0.263 0.966
Pb 0.205 0.110 0.517
Pb 0.980 0.431 0.232
Pb 0.878 0.005 0.084
F 0.069 0.133 0.809
F 0.475 0.232 0.718
F 0.313 0.533 0.691
F 0.926 0.632 0.584
F 0.991 0.870 0.943
F 0.371 0.730 0.043
F 0.642 0.687 0.901
F 0.771 0.951 0.586
F 0.778 0.177 0.976
F 0.542 0.423 0.039
F 0.263 0.851 0.802
F 0.066 0.976 0.660
F 0.651 0.760 0.478
F 0.668 0.856 0.049
F 0.798 0.991 0.798
F 0.749 0.364 0.744
F 0.585 0.660 0.709
F 0.182 0.173 0.258
F 0.990 0.712 0.790
F 0.154 0.302 0.605
F 0.411 0.994 0.587
F 0.443 0.063 0.904
F 0.427 0.643 0.384
F 0.978 0.783 0.159
F 0.454 0.127 0.091
F 0.513 0.271 0.250
F 0.686 0.404 0.348
F 0.023 0.246 0.436
F 0.662 0.954 0.222
F 0.105 0.391 0.893
F 0.612 0.450 0.573
F 0.103 0.890 0.481
F 0.328 0.870 0.225
F 0.394 0.006 0.390
F 0.459 0.426 0.854
F 0.380 0.314 0.435
F 0.268 0.503 0.271
F 0.141 0.074 0.039
F 0.877 0.199 0.169
F 0.968 0.687 0.380
F 0.573 0.589 0.195
F 0.201 0.408 0.075
F 0.837 0.543 0.052
F 0.827 0.010 0.382
Hg has 7 or 8 F at 2.22–2.69 Å; Ge has 6 F at 1.69–1.98 Å; Ru has 6 F at 1.79–1.97 Å; Pb has 6 or 7 F at 1.94–2.77 Å (uncounted ones from 2.71).
Volume 13.73 Å³/atom. Energy +2.7 meV/atom.
By those neighbours, no two Hg share an anion; no two Ge share an anion; no two Ru share an anion; the Pb polyhedra share corners with one another and form isolated groups and chains. All the bonds between cations and anions together form a three-dimensional network.

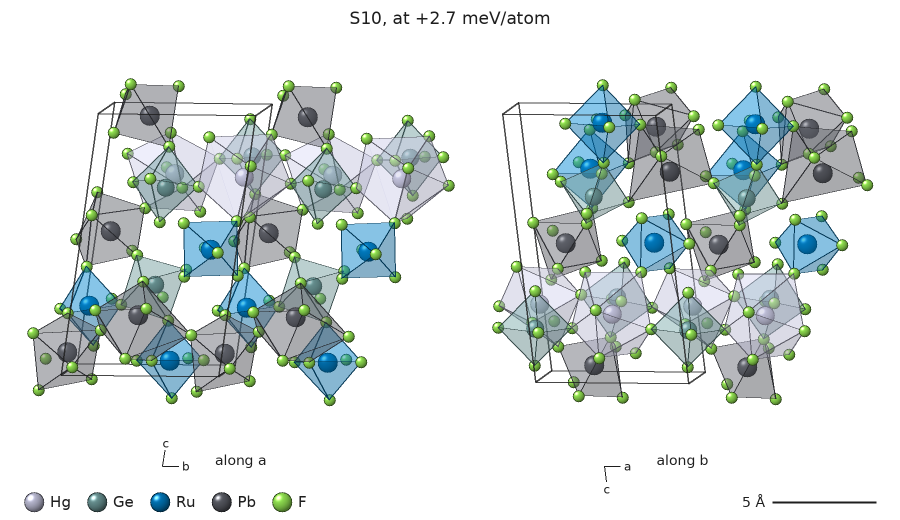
S10, at +2.7 meV/atom, seen along a (left) and along b (right), with its conventional cell outlined. Polyhedra are drawn round Hg, Ge, Ru and Pb.

S11, with 56 atoms in the cell that was calculated:
P1; a 7.671, b 7.814, c 13.478, α 77.0, β 79.4, γ 81.9
Hg 0.566 0.981 0.234
Hg 0.069 0.457 0.254
Ge 0.081 0.975 0.203
Ge 0.551 0.459 0.296
Ge 0.424 0.623 0.631
Ru 0.955 0.567 0.748
Ru 0.121 0.143 0.539
Ru 0.411 0.378 0.977
Pb 0.770 0.670 0.019
Pb 0.850 0.801 0.478
Pb 0.639 0.049 0.742
Pb 0.051 0.094 0.912
F 0.861 0.065 0.192
F 0.786 0.392 0.284
F 0.585 0.674 0.307
F 0.334 0.074 0.468
F 0.146 0.999 0.065
F 0.295 0.492 0.080
F 0.465 0.179 0.076
F 0.040 0.247 0.415
F 0.855 0.213 0.990
F 0.627 0.467 0.982
F 0.021 0.761 0.206
F 0.025 0.937 0.344
F 0.195 0.346 0.549
F 0.200 0.301 0.962
F 0.139 0.188 0.202
F 0.515 0.260 0.262
F 0.316 0.526 0.293
F 0.945 0.506 0.093
F 0.303 0.889 0.218
F 0.670 0.921 0.384
F 0.946 0.602 0.410
F 0.695 0.875 0.092
F 0.321 0.691 0.528
F 0.292 0.018 0.850
F 0.072 0.327 0.776
F 0.738 0.490 0.769
F 0.448 0.404 0.682
F 0.703 0.957 0.566
F 0.961 0.594 0.601
F 0.633 0.811 0.910
F 0.519 0.378 0.427
F 0.043 0.920 0.531
F 0.195 0.642 0.717
F 0.862 0.807 0.727
F 0.587 0.554 0.152
F 0.641 0.619 0.554
F 0.476 0.765 0.697
F 0.992 0.827 0.962
F 0.873 0.073 0.818
F 0.194 0.029 0.661
F 0.364 0.575 0.881
F 0.944 0.557 0.893
F 0.530 0.254 0.877
F 0.892 0.200 0.611
Hg has 7 or 8 F at 2.22–2.62 Å; Ge has 5 or 6 F at 1.67–1.93 Å; Ru has 6 F at 1.80–1.96 Å; Pb has 6 or 7 F at 1.93–2.64 Å (uncounted ones from 2.38).
Volume 13.74 Å³/atom. Energy +2.9 meV/atom.
By those neighbours, no two Hg share an anion; no two Ge share an anion; no two Ru share an anion; the Pb polyhedra share corners with one another and form isolated groups. All the bonds between cations and anions together form a three-dimensional network.

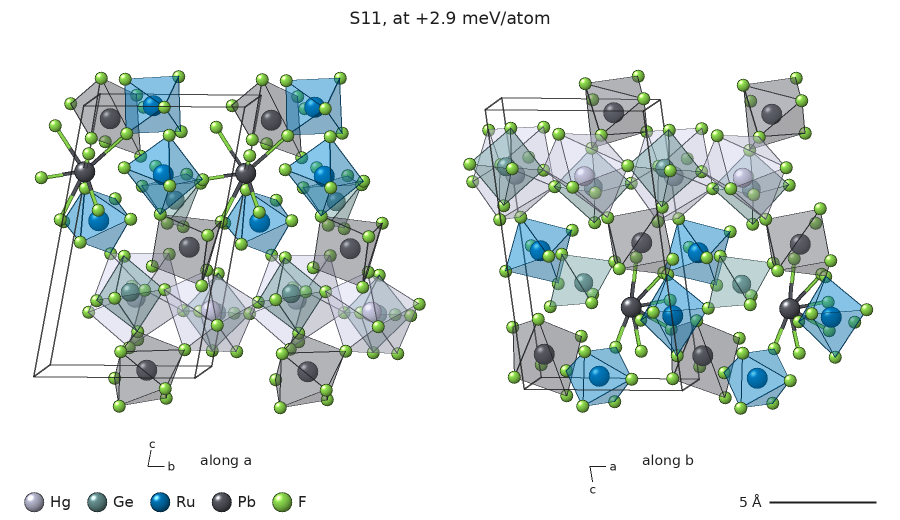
S11, at +2.9 meV/atom, seen along a (left) and along b (right), with its conventional cell outlined. Polyhedra are drawn round Hg, Ge, Ru and Pb where four to nine neighbours enclose it.

S12, with 56 atoms in the cell that was calculated:
P1; a 7.731, b 7.772, c 13.424, α 77.8, β 78.9, γ 81.6
Hg 0.029 0.454 0.738
Hg 0.545 0.939 0.751
Ge 0.025 0.936 0.797
Ge 0.545 0.454 0.702
Ge 0.377 0.566 0.359
Ru 0.427 0.038 0.250
Ru 0.868 0.864 0.479
Ru 0.606 0.597 0.022
Pb 0.314 0.256 0.975
Pb 0.223 0.142 0.518
Pb 0.948 0.352 0.252
Pb 0.891 0.956 0.081
F 0.051 0.147 0.817
F 0.488 0.234 0.710
F 0.322 0.542 0.696
F 0.931 0.659 0.568
F 0.001 0.848 0.935
F 0.472 0.720 0.925
F 0.782 0.547 0.916
F 0.765 0.970 0.592
F 0.766 0.149 0.997
F 0.509 0.383 0.028
F 0.256 0.875 0.787
F 0.050 0.027 0.658
F 0.661 0.794 0.470
F 0.692 0.806 0.029
F 0.791 0.989 0.808
F 0.765 0.368 0.730
F 0.599 0.668 0.712
F 0.457 0.068 0.907
F 0.996 0.731 0.767
F 0.178 0.334 0.605
F 0.412 0.003 0.589
F 0.128 0.402 0.897
F 0.307 0.648 0.467
F 0.983 0.725 0.151
F 0.664 0.919 0.216
F 0.512 0.249 0.228
F 0.596 0.558 0.309
F 0.043 0.288 0.441
F 0.419 0.019 0.396
F 0.173 0.364 0.095
F 0.613 0.477 0.571
F 0.098 0.938 0.483
F 0.343 0.803 0.281
F 0.188 0.134 0.281
F 0.475 0.415 0.846
F 0.404 0.339 0.427
F 0.229 0.515 0.295
F 0.140 0.053 0.021
F 0.913 0.120 0.181
F 0.978 0.767 0.367
F 0.425 0.643 0.125
F 0.420 0.060 0.105
F 0.751 0.473 0.116
F 0.818 0.081 0.391
Hg has 7 or 8 F at 2.23–2.67 Å; Ge has 5 or 6 F at 1.67–1.93 Å; Ru has 6 F at 1.79–1.96 Å; Pb has 6 or 7 F at 1.93–2.71 Å (uncounted ones from 2.34).
Volume 13.73 Å³/atom. Energy +3.0 meV/atom.
By those neighbours, no two Hg share an anion; no two Ge share an anion; no two Ru share an anion; the Pb polyhedra share corners with one another and form isolated groups. All the bonds between cations and anions together form a three-dimensional network.

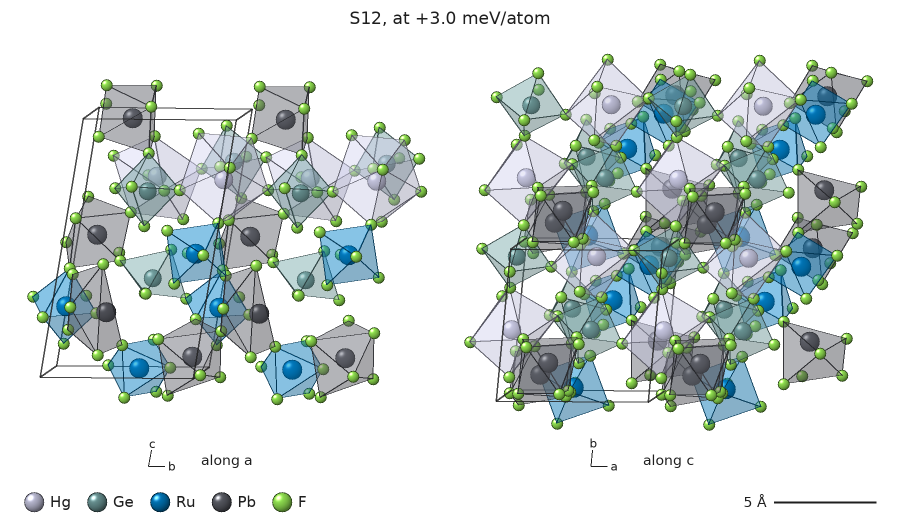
S12, at +3.0 meV/atom, seen along a (left) and along c (right), with its conventional cell outlined. Polyhedra are drawn round Hg, Ge, Ru and Pb.

S13, with 56 atoms in the cell that was calculated:
P1; a 7.625, b 7.793, c 13.932, α 79.5, β 75.1, γ 81.6
Hg 0.542 0.942 0.275
Hg 0.107 0.460 0.192
Ge 0.065 0.973 0.199
Ge 0.847 0.806 0.454
Ge 0.398 0.405 0.973
Ru 0.534 0.443 0.296
Ru 0.975 0.577 0.748
Ru 0.118 0.096 0.514
Pb 0.726 0.700 0.021
Pb 0.651 0.063 0.767
Pb 0.497 0.604 0.685
Pb 0.047 0.118 0.925
F 0.849 0.943 0.185
F 0.769 0.499 0.281
F 0.432 0.663 0.328
F 0.331 0.033 0.417
F 0.157 0.004 0.066
F 0.259 0.582 0.030
F 0.374 0.290 0.097
F 0.013 0.213 0.412
F 0.842 0.231 0.013
F 0.600 0.501 0.980
F 0.127 0.741 0.207
F 0.961 0.951 0.335
F 0.206 0.293 0.522
F 0.197 0.322 0.961
F 0.003 0.204 0.195
F 0.623 0.223 0.257
F 0.297 0.390 0.302
F 0.896 0.533 0.088
F 0.270 0.999 0.228
F 0.687 0.775 0.387
F 0.997 0.634 0.414
F 0.586 0.866 0.117
F 0.416 0.643 0.558
F 0.288 0.023 0.856
F 0.078 0.343 0.798
F 0.743 0.498 0.752
F 0.500 0.345 0.695
F 0.716 0.989 0.495
F 0.058 0.536 0.622
F 0.602 0.849 0.920
F 0.526 0.351 0.425
F 0.030 0.872 0.506
F 0.201 0.664 0.744
F 0.875 0.809 0.714
F 0.542 0.541 0.159
F 0.753 0.668 0.570
F 0.510 0.835 0.720
F 0.937 0.866 0.989
F 0.909 0.072 0.825
F 0.220 0.975 0.614
F 0.412 0.540 0.853
F 0.907 0.612 0.888
F 0.539 0.235 0.917
F 0.903 0.151 0.607
Hg has 7 F at 2.24–2.56 Å; Ge has 6 F at 1.71–1.91 Å; Ru has 6 F at 1.78–1.99 Å; Pb has 7 or 8 F at 1.93–2.77 Å.
Volume 13.97 Å³/atom. Energy +3.1 meV/atom.
By those neighbours, no two Hg share an anion; the Ge polyhedra share corners with one another and form isolated groups; no two Ru share an anion; the Pb polyhedra share corners with one another and form sheets. All the bonds between cations and anions together form a three-dimensional network.

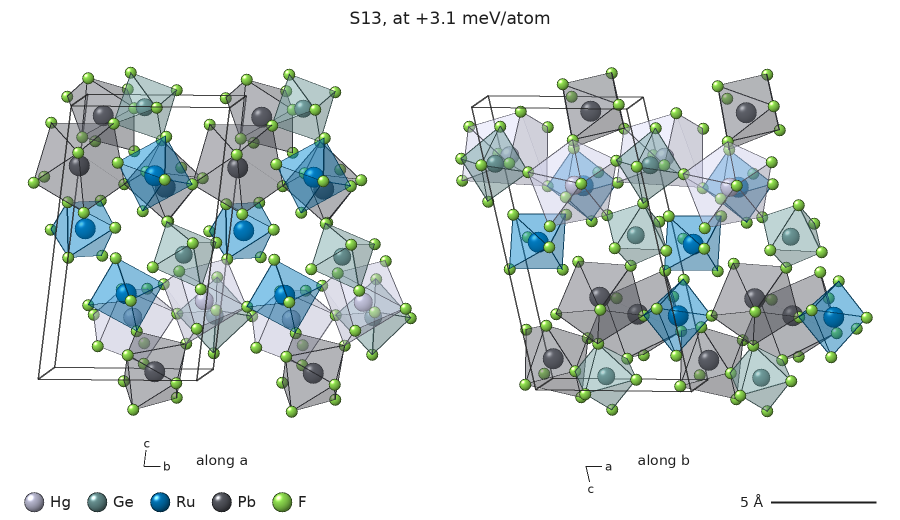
S13, at +3.1 meV/atom, seen along a (left) and along b (right), with its conventional cell outlined. Polyhedra are drawn round Hg, Ge, Ru and Pb.

S14, with 56 atoms in the cell that was calculated:
P1; a 7.718, b 7.877, c 13.613, α 77.1, β 76.3, γ 81.3
Hg 0.537 0.966 0.257
Hg 0.083 0.425 0.226
Ge 0.058 0.949 0.198
Ge 0.831 0.810 0.456
Ge 0.428 0.355 0.987
Ru 0.546 0.431 0.311
Ru 0.983 0.572 0.752
Ru 0.113 0.097 0.506
Pb 0.736 0.677 0.025
Pb 0.662 0.054 0.764
Pb 0.496 0.596 0.697
Pb 0.062 0.100 0.921
F 0.842 0.948 0.175
F 0.775 0.489 0.302
F 0.445 0.653 0.326
F 0.323 0.032 0.414
F 0.160 0.960 0.064
F 0.455 0.210 0.103
F 0.281 0.498 0.063
F 0.019 0.222 0.390
F 0.872 0.225 0.006
F 0.616 0.476 0.987
F 0.090 0.717 0.217
F 0.947 0.951 0.332
F 0.195 0.294 0.513
F 0.238 0.267 0.971
F 0.032 0.183 0.179
F 0.641 0.206 0.286
F 0.320 0.374 0.308
F 0.919 0.591 0.896
F 0.262 0.949 0.235
F 0.671 0.792 0.385
F 0.973 0.635 0.421
F 0.915 0.529 0.099
F 0.413 0.647 0.567
F 0.295 0.005 0.852
F 0.099 0.340 0.801
F 0.751 0.493 0.760
F 0.506 0.341 0.701
F 0.712 0.996 0.494
F 0.058 0.539 0.622
F 0.585 0.839 0.117
F 0.523 0.353 0.448
F 0.024 0.876 0.503
F 0.202 0.660 0.750
F 0.879 0.803 0.716
F 0.573 0.509 0.166
F 0.742 0.675 0.577
F 0.511 0.825 0.728
F 0.928 0.861 0.983
F 0.927 0.079 0.811
F 0.206 0.977 0.615
F 0.412 0.516 0.868
F 0.613 0.824 0.916
F 0.575 0.216 0.913
F 0.898 0.155 0.593
Hg has 7 or 8 F at 2.24–2.64 Å; Ge has 6 F at 1.71–1.93 Å; Ru has 6 F at 1.79–1.98 Å; Pb has 6 or 7 F at 1.93–2.64 Å (uncounted ones from 2.33).
Volume 13.92 Å³/atom. Energy +3.1 meV/atom.
By those neighbours, no two Hg share an anion; the Ge polyhedra share corners with one another and form isolated groups; no two Ru share an anion; the Pb polyhedra share corners with one another and form chains. All the bonds between cations and anions together form a three-dimensional network.

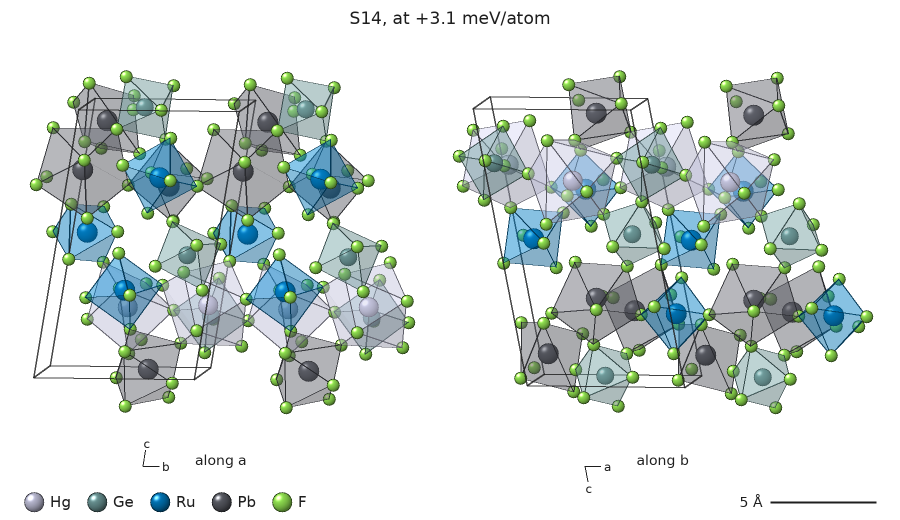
S14, at +3.1 meV/atom, seen along a (left) and along b (right), with its conventional cell outlined. Polyhedra are drawn round Hg, Ge, Ru and Pb.

S97, with 56 atoms in the cell that was calculated:
P1; a 7.618, b 8.527, c 12.961, α 90.3, β 99.0, γ 100.9
Hg 0.524 0.838 0.939
Hg 0.756 0.752 0.515
Ge 0.441 0.598 0.727
Ge 0.779 0.200 0.600
Ge 0.295 0.689 0.187
Ru 0.331 0.213 0.022
Ru 0.745 0.467 0.940
Ru 0.881 0.027 0.266
Pb 0.022 0.958 0.798
Pb 0.255 0.187 0.543
Pb 0.591 0.349 0.317
Pb 0.215 0.680 0.474
F 0.494 0.388 0.958
F 0.858 0.120 0.729
F 0.006 0.142 0.387
F 0.541 0.802 0.764
F 0.255 0.455 0.472
F 0.188 0.039 0.695
F 0.180 0.168 0.885
F 0.745 0.371 0.657
F 0.215 0.852 0.878
F 0.967 0.555 0.915
F 0.354 0.395 0.696
F 0.556 0.099 0.604
F 0.749 0.276 0.880
F 0.710 0.663 0.995
F 0.251 0.664 0.645
F 0.849 0.929 0.900
F 0.346 0.593 0.841
F 0.006 0.286 0.592
F 0.551 0.613 0.617
F 0.651 0.543 0.803
F 0.897 0.783 0.691
F 0.824 0.021 0.544
F 0.949 0.593 0.479
F 0.394 0.526 0.223
F 0.192 0.354 0.048
F 0.965 0.194 0.190
F 0.821 0.400 0.068
F 0.805 0.462 0.269
F 0.584 0.541 0.411
F 0.495 0.080 0.989
F 0.706 0.266 0.468
F 0.461 0.811 0.470
F 0.746 0.921 0.147
F 0.084 0.665 0.121
F 0.184 0.652 0.309
F 0.136 0.890 0.492
F 0.678 0.125 0.286
F 0.365 0.223 0.350
F 0.788 0.857 0.347
F 0.398 0.710 0.073
F 0.193 0.041 0.074
F 0.072 0.933 0.257
F 0.486 0.269 0.154
F 0.411 0.864 0.244
Hg has 7 F at 2.22–2.58 Å; Ge has 5 or 6 F at 1.68–1.91 Å; Ru has 6 F at 1.79–2.02 Å; Pb has 6 or 8 F at 1.93–2.76 Å (uncounted ones from 2.51).
Volume 14.57 Å³/atom. Energy +6.9 meV/atom.
By those neighbours, no two Hg share an anion; no two Ge share an anion; the Ru polyhedra share corners with one another and form isolated groups; the Pb polyhedra share corners with one another and form chains. All the bonds between cations and anions together form a three-dimensional network.

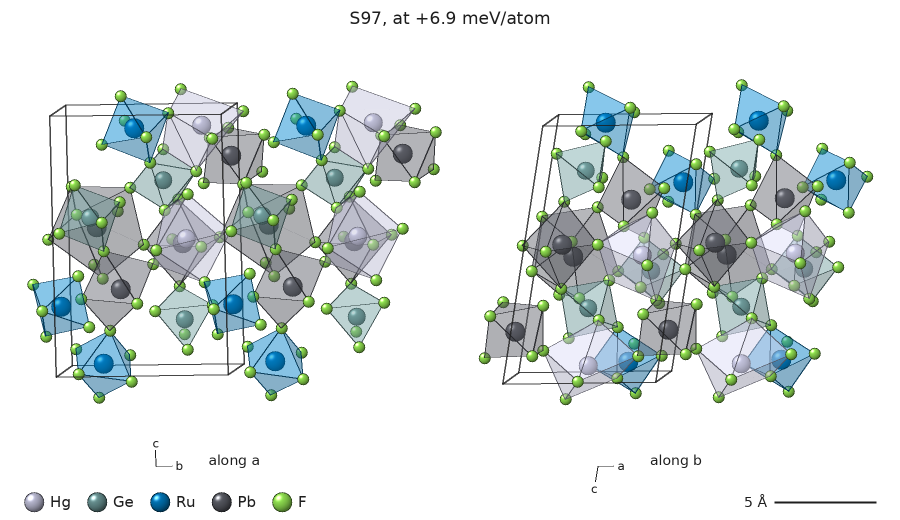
S97, at +6.9 meV/atom, seen along a (left) and along b (right), with its conventional cell outlined. Polyhedra are drawn round Hg, Ge, Ru and Pb.

S100, with 56 atoms in the cell that was calculated:
P1; a 7.851, b 7.944, c 13.805, α 92.4, β 101.2, γ 98.1
Hg 0.350 0.718 0.950
Hg 0.749 0.717 0.533
Ge 0.447 0.605 0.734
Ge 0.802 0.216 0.572
Ge 0.212 0.676 0.499
Ru 0.024 0.992 0.770
Ru 0.735 0.462 0.949
Ru 0.924 0.036 0.260
Pb 0.310 0.201 0.012
Pb 0.274 0.179 0.538
Pb 0.584 0.350 0.307
Pb 0.268 0.724 0.233
F 0.474 0.245 0.152
F 0.874 0.153 0.700
F 0.040 0.148 0.383
F 0.481 0.797 0.807
F 0.279 0.475 0.489
F 0.200 0.060 0.698
F 0.263 0.442 0.020
F 0.772 0.417 0.614
F 0.155 0.838 0.840
F 0.939 0.604 0.956
F 0.412 0.400 0.676
F 0.585 0.130 0.576
F 0.814 0.292 0.887
F 0.629 0.633 0.003
F 0.265 0.668 0.642
F 0.852 0.936 0.838
F 0.306 0.528 0.815
F 0.027 0.287 0.576
F 0.597 0.685 0.664
F 0.645 0.541 0.819
F 0.933 0.806 0.673
F 0.831 0.009 0.526
F 0.994 0.587 0.499
F 0.382 0.499 0.242
F 0.125 0.048 0.055
F 0.002 0.227 0.202
F 0.796 0.379 0.067
F 0.777 0.478 0.261
F 0.598 0.551 0.414
F 0.506 0.321 0.932
F 0.744 0.270 0.444
F 0.425 0.780 0.502
F 0.815 0.927 0.141
F 0.043 0.613 0.160
F 0.160 0.673 0.364
F 0.144 0.877 0.514
F 0.716 0.122 0.271
F 0.398 0.207 0.353
F 0.856 0.849 0.325
F 0.358 0.783 0.106
F 0.141 0.181 0.868
F 0.138 0.952 0.250
F 0.439 0.012 0.979
F 0.475 0.860 0.313
Hg has 5 or 7 F at 2.12–2.49 Å; Ge has 6 F at 1.74–1.94 Å; Ru has 6 F at 1.79–2.00 Å; Pb has 6 or 7 F at 1.92–2.57 Å.
Volume 14.89 Å³/atom. Energy +7.0 meV/atom.
By those neighbours, no two Hg share an anion; the Ge polyhedra share corners with one another and form isolated groups; no two Ru share an anion; the Pb polyhedra share corners with one another and form isolated groups. All the bonds between cations and anions together form a three-dimensional network.

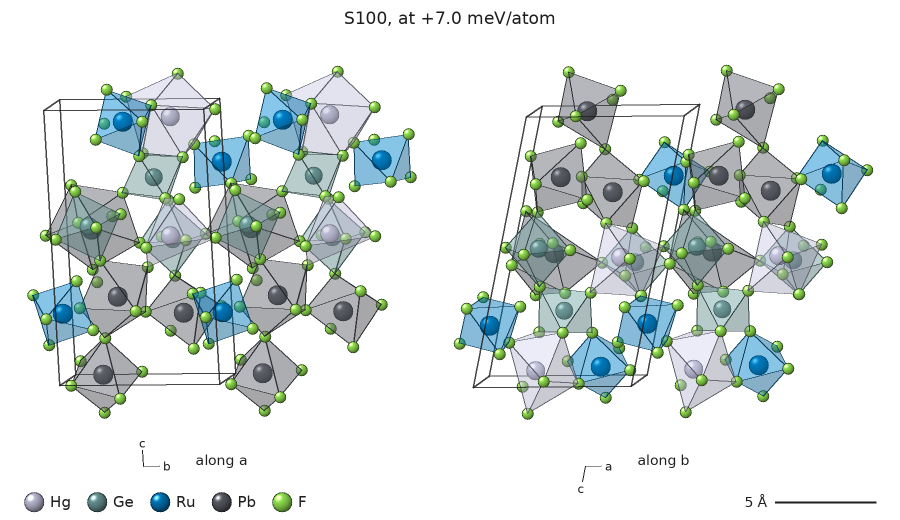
S100, at +7.0 meV/atom, seen along a (left) and along b (right), with its conventional cell outlined. Polyhedra are drawn round Hg, Ge, Ru and Pb.

S105, with 56 atoms in the cell that was calculated:
P1; a 7.939, b 7.952, c 13.572, α 92.1, β 100.9, γ 97.5
Hg 0.381 0.727 0.951
Hg 0.781 0.737 0.530
Ge 0.464 0.604 0.728
Ge 0.816 0.232 0.580
Ge 0.217 0.688 0.498
Ru 0.049 0.002 0.775
Ru 0.749 0.459 0.943
Ru 0.844 0.969 0.255
Pb 0.338 0.217 0.020
Pb 0.282 0.184 0.528
Pb 0.600 0.374 0.314
Pb 0.237 0.706 0.220
F 0.511 0.272 0.158
F 0.892 0.159 0.708
F 0.030 0.088 0.346
F 0.510 0.794 0.804
F 0.285 0.488 0.484
F 0.214 0.072 0.697
F 0.305 0.463 0.021
F 0.807 0.433 0.630
F 0.189 0.851 0.842
F 0.950 0.598 0.950
F 0.419 0.401 0.667
F 0.598 0.161 0.587
F 0.831 0.283 0.889
F 0.647 0.639 0.993
F 0.280 0.677 0.642
F 0.889 0.945 0.852
F 0.331 0.530 0.813
F 0.038 0.283 0.573
F 0.603 0.682 0.651
F 0.661 0.527 0.808
F 0.948 0.818 0.680
F 0.828 0.024 0.529
F 0.007 0.590 0.505
F 0.256 0.780 0.079
F 0.152 0.111 0.082
F 0.874 0.119 0.161
F 0.804 0.392 0.068
F 0.814 0.465 0.275
F 0.602 0.559 0.427
F 0.525 0.318 0.930
F 0.754 0.293 0.453
F 0.417 0.802 0.495
F 0.662 0.845 0.168
F 0.997 0.834 0.205
F 0.095 0.491 0.178
F 0.137 0.883 0.517
F 0.690 0.102 0.298
F 0.399 0.246 0.353
F 0.811 0.816 0.354
F 0.377 0.914 0.282
F 0.169 0.188 0.876
F 0.150 0.686 0.362
F 0.458 0.017 0.995
F 0.447 0.561 0.242
Hg has 6 or 7 F at 2.14–2.55 Å; Ge has 6 F at 1.73–1.92 Å; Ru has 6 F at 1.79–2.00 Å; Pb has 6 or 7 F at 1.93–2.76 Å (uncounted ones from 2.38).
Volume 14.87 Å³/atom. Energy +7.2 meV/atom.
By those neighbours, no two Hg share an anion; the Ge polyhedra share corners with one another and form isolated groups; no two Ru share an anion; the Pb polyhedra share corners with one another and form isolated groups. All the bonds between cations and anions together form a three-dimensional network.

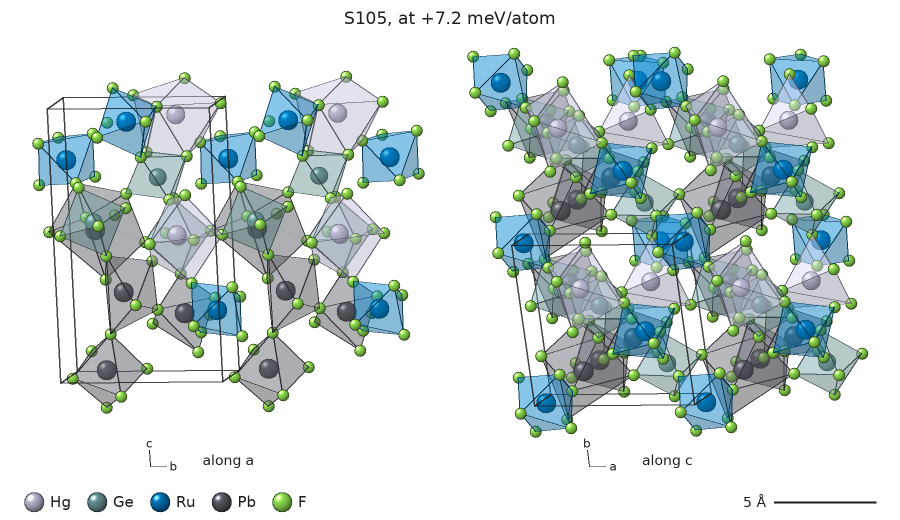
S105, at +7.2 meV/atom, seen along a (left) and along c (right), with its conventional cell outlined. Polyhedra are drawn round Hg, Ge, Ru and Pb.

S122, with 56 atoms in the cell that was calculated:
P1; a 7.737, b 8.452, c 13.185, α 92.7, β 98.6, γ 99.9
Hg 0.426 0.805 0.950
Hg 0.751 0.762 0.515
Ge 0.443 0.604 0.728
Ge 0.791 0.218 0.598
Ge 0.290 0.668 0.200
Ru 0.033 0.984 0.777
Ru 0.737 0.485 0.942
Ru 0.878 0.021 0.266
Pb 0.338 0.189 0.020
Pb 0.265 0.191 0.535
Pb 0.599 0.349 0.321
Pb 0.213 0.683 0.481
F 0.493 0.387 0.958
F 0.875 0.132 0.721
F 0.935 0.187 0.187
F 0.527 0.801 0.784
F 0.268 0.461 0.472
F 0.191 0.052 0.685
F 0.173 0.163 0.874
F 0.781 0.395 0.663
F 0.187 0.848 0.833
F 0.953 0.586 0.922
F 0.362 0.402 0.683
F 0.571 0.130 0.609
F 0.770 0.294 0.887
F 0.677 0.682 0.987
F 0.259 0.673 0.647
F 0.886 0.930 0.870
F 0.327 0.576 0.834
F 0.015 0.289 0.582
F 0.565 0.633 0.626
F 0.639 0.536 0.803
F 0.911 0.814 0.679
F 0.812 0.033 0.532
F 0.954 0.598 0.487
F 0.376 0.500 0.237
F 0.179 0.328 0.059
F 0.731 0.907 0.155
F 0.807 0.435 0.070
F 0.814 0.457 0.277
F 0.591 0.553 0.409
F 0.517 0.076 0.962
F 0.711 0.290 0.473
F 0.455 0.815 0.478
F 0.811 0.852 0.349
F 0.088 0.652 0.130
F 0.177 0.654 0.317
F 0.132 0.897 0.491
F 0.681 0.115 0.301
F 0.378 0.222 0.351
F 0.017 0.145 0.381
F 0.396 0.666 0.089
F 0.250 0.959 0.050
F 0.068 0.935 0.241
F 0.509 0.260 0.160
F 0.415 0.844 0.252
Hg has 7 F at 2.24–2.51 Å; Ge has 5 or 6 F at 1.68–1.88 Å; Ru has 6 F at 1.79–1.99 Å; Pb has 6 or 8 F at 1.93–2.72 Å (uncounted ones from 2.48).
Volume 14.95 Å³/atom. Energy +7.6 meV/atom.
By those neighbours, no two Hg share an anion; no two Ge share an anion; no two Ru share an anion; the Pb polyhedra share corners with one another and form chains. All the bonds between cations and anions together form a three-dimensional network.

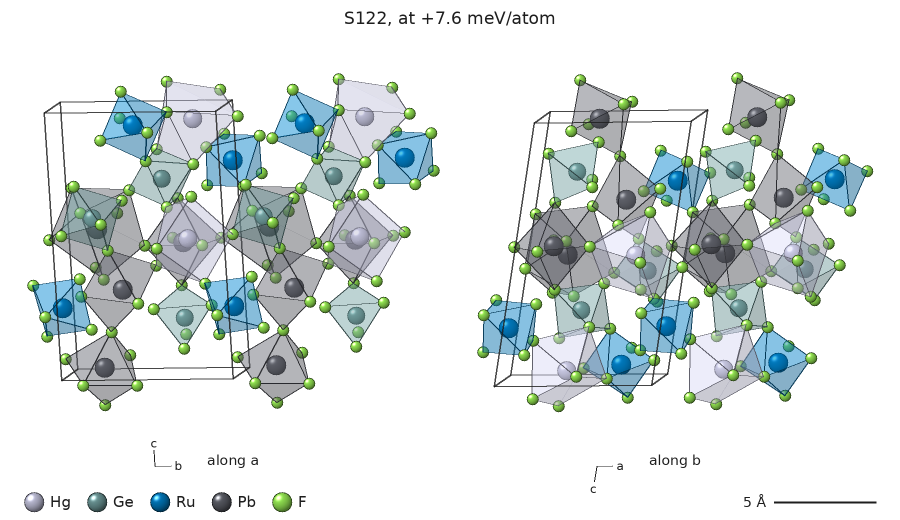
S122, at +7.6 meV/atom, seen along a (left) and along b (right), with its conventional cell outlined. Polyhedra are drawn round Hg, Ge, Ru and Pb.

The lowest state's formation energy from the elements is -1.957 eV per atom. It lies at +30.3 meV/atom against the lowest mixture of the competing phases that were tried.
